# Piezoelectricity, polarisation and second harmonics: Np4P3Cl7, polymorph S3

The nominal charges in Np4P3Cl7 are Np +4, P -3 and Cl -1.

## Strained cells

The point group m has no inversion centre, so a strain can polarise the crystal. The relaxed cell was strained in each of the six ways, in both senses, with the atoms held at their fractional places. Each cell gave its polarisation as a Berry phase, its stress and its forces, in r²SCAN+rVV10 with a Hubbard U of 3.03 eV on Np in our DFT code, on a mesh of 8×3×2 k-points. Shears are engineering strains, and a positive stress is a tension. The phases are along the cell's three vectors, in cycles, and only their changes mean anything. For each cell our DFT code printed the axis, the mesh, and the electronic, ionic and total phases, and returned the stress in GPa, as xx, yy, zz, yz, xz and xy, and the forces in eV/Å:

```
strain xx +1%
b1 8×3×2 -0.55780788 180.55780834 180.00000046
b2 8×3×2 -0.84189637 115.67628901 114.83439264
b3 8×3×2 0.92254304 138.29272231 139.21526535
stress 1.0934 0.3998 0.4223 0.0130 0.0000 0.0000
P1 0.02940 0.01643 -0.02081
P2 -0.03293 -0.01227 -0.03400
P3 0.01286 0.00419 -0.03106
P4 -0.02940 0.01644 -0.02081
P5 0.03293 -0.01227 -0.03400
P6 -0.01286 0.00419 -0.03107
Cl1 -0.00089 -0.02701 0.05292
Cl2 0.00362 0.01371 -0.05063
Cl3 0.00003 -0.02753 -0.09291
Cl4 0.00437 0.00227 0.06790
Cl5 0.00201 0.04564 0.03961
Cl6 -0.00035 -0.00030 0.00173
Cl7 -0.00023 -0.03573 -0.03027
Cl8 0.00089 -0.02701 0.05292
Cl9 -0.00362 0.01371 -0.05063
Cl10 -0.00003 -0.02753 -0.09291
Cl11 -0.00437 0.00227 0.06789
Cl12 -0.00201 0.04564 0.03961
Cl13 0.00036 -0.00030 0.00173
Cl14 0.00022 -0.03573 -0.03027
Np1 -0.00904 -0.01599 -0.01846
Np2 0.01173 0.02459 0.07574
Np3 -0.00973 0.05102 0.00246
Np4 -0.00966 -0.03902 0.03778
Np5 0.00904 -0.01599 -0.01846
Np6 -0.01172 0.02459 0.07573
Np7 0.00974 0.05101 0.00246
Np8 0.00966 -0.03902 0.03778

strain xx -1%
b1 8×3×2 -0.55780736 180.55780834 180.00000099
b2 8×3×2 -0.83597335 115.67628901 114.84031566
b3 8×3×2 0.92208004 138.29272231 139.21480235
stress -1.1718 -0.4282 -0.4502 -0.0164 0.0000 0.0000
P1 -0.02363 -0.02182 0.02118
P2 0.02049 0.01445 0.04213
P3 -0.00492 -0.00215 0.02756
P4 0.02363 -0.02182 0.02118
P5 -0.02049 0.01445 0.04214
P6 0.00494 -0.00215 0.02756
Cl1 0.00025 0.03156 -0.05935
Cl2 -0.00340 -0.01697 0.05538
Cl3 -0.00076 0.02727 0.10255
Cl4 -0.00374 -0.00253 -0.07410
Cl5 -0.00140 -0.05062 -0.04161
Cl6 0.00075 0.00081 -0.00009
Cl7 0.00037 0.03866 0.02959
Cl8 -0.00025 0.03156 -0.05935
Cl9 0.00339 -0.01697 0.05538
Cl10 0.00077 0.02727 0.10255
Cl11 0.00374 -0.00253 -0.07410
Cl12 0.00139 -0.05062 -0.04161
Cl13 -0.00073 0.00081 -0.00009
Cl14 -0.00036 0.03866 0.02959
Np1 0.00927 0.01849 0.01724
Np2 -0.01572 -0.02475 -0.08123
Np3 0.01018 -0.05313 -0.00059
Np4 0.00888 0.04072 -0.03866
Np5 -0.00927 0.01849 0.01724
Np6 0.01572 -0.02475 -0.08123
Np7 -0.01018 -0.05312 -0.00059
Np8 -0.00888 0.04072 -0.03866

strain yy +1%
b1 8×3×2 -0.55780783 180.55780834 180.00000051
b2 8×3×2 -0.83755490 115.67628905 114.83873415
b3 8×3×2 0.92278469 138.29272231 139.21550700
stress 0.3897 1.0771 0.3678 0.0033 0.0000 0.0000
P1 -0.02393 -0.17488 -0.02473
P2 0.01525 0.10147 0.06681
P3 0.00144 0.11907 -0.06240
P4 0.02392 -0.17488 -0.02474
P5 -0.01525 0.10147 0.06681
P6 -0.00142 0.11906 -0.06240
Cl1 0.00296 0.00411 0.01840
Cl2 -0.00162 0.02453 -0.03919
Cl3 -0.00007 -0.01688 -0.02151
Cl4 -0.00440 -0.04006 0.02142
Cl5 0.00563 0.05276 0.03481
Cl6 0.00133 0.04043 0.05442
Cl7 -0.00301 -0.06131 -0.02953
Cl8 -0.00296 0.00411 0.01840
Cl9 0.00162 0.02453 -0.03919
Cl10 0.00007 -0.01688 -0.02151
Cl11 0.00440 -0.04006 0.02142
Cl12 -0.00563 0.05276 0.03480
Cl13 -0.00131 0.04043 0.05442
Cl14 0.00301 -0.06131 -0.02952
Np1 0.00238 0.02961 0.02761
Np2 -0.00765 -0.02737 -0.04000
Np3 0.00935 -0.07066 0.00299
Np4 0.00337 0.01919 -0.00908
Np5 -0.00238 0.02961 0.02761
Np6 0.00765 -0.02737 -0.04000
Np7 -0.00935 -0.07066 0.00299
Np8 -0.00337 0.01919 -0.00908

strain yy -1%
b1 8×3×2 -0.55780753 180.55780834 180.00000081
b2 8×3×2 -0.84041819 115.67628904 114.83587084
b3 8×3×2 0.92180764 138.29272231 139.21452995
stress -0.4390 -1.1687 -0.3848 -0.0134 0.0000 0.0000
P1 0.03284 0.18244 0.02815
P2 -0.03133 -0.11329 -0.06891
P3 0.00607 -0.12239 0.05891
P4 -0.03283 0.18245 0.02815
P5 0.03132 -0.11329 -0.06891
P6 -0.00606 -0.12240 0.05891
Cl1 -0.00384 -0.00424 -0.01892
Cl2 0.00189 -0.02165 0.04122
Cl3 -0.00049 0.01462 0.02503
Cl4 0.00557 0.04851 -0.02109
Cl5 -0.00544 -0.05222 -0.03748
Cl6 -0.00071 -0.04726 -0.05704
Cl7 0.00351 0.06238 0.02959
Cl8 0.00384 -0.00424 -0.01892
Cl9 -0.00189 -0.02165 0.04122
Cl10 0.00049 0.01462 0.02503
Cl11 -0.00557 0.04851 -0.02109
Cl12 0.00545 -0.05222 -0.03748
Cl13 0.00072 -0.04726 -0.05704
Cl14 -0.00351 0.06238 0.02959
Np1 -0.00259 -0.02402 -0.02712
Np2 0.00532 0.02821 0.03847
Np3 -0.00901 0.07275 -0.00024
Np4 -0.00466 -0.02383 0.00942
Np5 0.00259 -0.02402 -0.02712
Np6 -0.00531 0.02821 0.03848
Np7 0.00902 0.07274 -0.00024
Np8 0.00466 -0.02383 0.00942

strain zz +1%
b1 8×3×2 -0.55780783 180.55780834 180.00000051
b2 8×3×2 -0.83697362 115.67628901 114.83931539
b3 8×3×2 0.92103015 138.29272234 139.21375249
stress 0.4099 0.3622 0.9978 -0.0374 0.0000 0.0000
P1 0.03609 -0.04585 -0.04177
P2 -0.00252 -0.04328 0.11696
P3 0.00037 0.06351 -0.16727
P4 -0.03610 -0.04585 -0.04177
P5 0.00252 -0.04328 0.11696
P6 -0.00036 0.06351 -0.16727
Cl1 -0.00018 -0.03312 0.05876
Cl2 -0.00021 0.02253 -0.07900
Cl3 -0.00086 -0.03719 -0.07279
Cl4 0.00120 0.02582 0.05919
Cl5 -0.00053 0.02455 0.03595
Cl6 0.00244 0.01645 0.12551
Cl7 -0.00006 -0.01653 -0.05541
Cl8 0.00018 -0.03312 0.05876
Cl9 0.00021 0.02253 -0.07900
Cl10 0.00086 -0.03719 -0.07279
Cl11 -0.00120 0.02582 0.05919
Cl12 0.00053 0.02455 0.03595
Cl13 -0.00242 0.01645 0.12551
Cl14 0.00006 -0.01653 -0.05542
Np1 -0.00548 -0.04533 -0.03460
Np2 -0.00287 0.03130 -0.00307
Np3 -0.01699 0.00644 0.03364
Np4 -0.01472 0.03070 0.02388
Np5 0.00548 -0.04533 -0.03460
Np6 0.00287 0.03130 -0.00307
Np7 0.01699 0.00644 0.03364
Np8 0.01472 0.03070 0.02388

strain zz -1%
b1 8×3×2 -0.55780788 180.55780834 180.00000046
b2 8×3×2 -0.84089613 115.67628901 114.83539289
b3 8×3×2 0.92362408 138.29272228 139.21634635
stress -0.4628 -0.3900 -1.0481 0.0510 0.0000 0.0000
P1 -0.03348 0.04189 0.04316
P2 -0.00945 0.05052 -0.11904
P3 0.00694 -0.06613 0.16998
P4 0.03349 0.04189 0.04316
P5 0.00945 0.05052 -0.11903
P6 -0.00692 -0.06614 0.16998
Cl1 -0.00060 0.03552 -0.05990
Cl2 0.00044 -0.02418 0.08245
Cl3 0.00020 0.03631 0.07569
Cl4 -0.00057 -0.02642 -0.06224
Cl5 0.00102 -0.02334 -0.03713
Cl6 -0.00189 -0.01354 -0.13135
Cl7 0.00026 0.01383 0.05612
Cl8 0.00060 0.03552 -0.05990
Cl9 -0.00044 -0.02418 0.08246
Cl10 -0.00020 0.03631 0.07569
Cl11 0.00057 -0.02642 -0.06224
Cl12 -0.00102 -0.02334 -0.03713
Cl13 0.00191 -0.01354 -0.13135
Cl14 -0.00026 0.01383 0.05612
Np1 0.00574 0.04859 0.03705
Np2 -0.00052 -0.03113 0.00485
Np3 0.01914 -0.00780 -0.03779
Np4 0.01538 -0.03412 -0.02186
Np5 -0.00574 0.04859 0.03705
Np6 0.00053 -0.03113 0.00485
Np7 -0.01914 -0.00780 -0.03779
Np8 -0.01538 -0.03412 -0.02186

strain yz +2%
b1 8×3×2 -0.55780833 180.55780834 180.00000001
b2 8×3×2 -0.84385504 115.67628901 114.83243397
b3 8×3×2 0.92267334 138.29272236 139.21539570
stress 0.0046 -0.0176 -0.1132 0.7588 0.0000 0.0000
P1 -0.03240 -0.07689 -0.09459
P2 -0.00648 0.23191 -0.06447
P3 0.06526 -0.18279 0.12718
P4 0.03240 -0.07690 -0.09459
P5 0.00649 0.23191 -0.06447
P6 -0.06525 -0.18278 0.12718
Cl1 -0.00966 0.02940 -0.06832
Cl2 -0.00192 -0.06241 0.03216
Cl3 -0.00521 -0.04557 -0.06396
Cl4 0.00335 0.02269 0.05026
Cl5 0.00620 0.06194 0.02718
Cl6 0.00262 0.07167 0.01509
Cl7 0.00086 -0.05365 0.00361
Cl8 0.00966 0.02940 -0.06832
Cl9 0.00192 -0.06242 0.03216
Cl10 0.00522 -0.04557 -0.06396
Cl11 -0.00336 0.02269 0.05026
Cl12 -0.00620 0.06194 0.02718
Cl13 -0.00260 0.07167 0.01508
Cl14 -0.00086 -0.05365 0.00361
Np1 0.00133 0.02596 -0.12101
Np2 0.00278 -0.07533 0.03619
Np3 -0.01620 0.03981 0.04047
Np4 -0.02198 0.01327 0.08022
Np5 -0.00133 0.02596 -0.12101
Np6 -0.00279 -0.07533 0.03619
Np7 0.01620 0.03980 0.04047
Np8 0.02197 0.01327 0.08022

strain yz -2%
b1 8×3×2 -0.55780983 180.55780834 179.99999851
b2 8×3×2 -0.83396145 115.67628903 114.84232758
b3 8×3×2 0.92180683 138.29272227 139.21452910
stress -0.0543 -0.0495 0.0631 -0.7434 0.0000 0.0000
P1 0.03637 0.07849 0.08787
P2 -0.01020 -0.22955 0.05644
P3 -0.05443 0.16691 -0.11108
P4 -0.03637 0.07849 0.08787
P5 0.01019 -0.22956 0.05644
P6 0.05445 0.16691 -0.11108
Cl1 0.00850 -0.03042 0.06657
Cl2 0.00226 0.06138 -0.02694
Cl3 0.00475 0.04359 0.06836
Cl4 -0.00272 -0.01864 -0.05020
Cl5 -0.00607 -0.06275 -0.02951
Cl6 -0.00205 -0.07267 -0.02503
Cl7 -0.00029 0.04929 0.00180
Cl8 -0.00850 -0.03042 0.06657
Cl9 -0.00226 0.06138 -0.02694
Cl10 -0.00475 0.04359 0.06836
Cl11 0.00273 -0.01864 -0.05020
Cl12 0.00607 -0.06275 -0.02951
Cl13 0.00206 -0.07267 -0.02503
Cl14 0.00029 0.04929 0.00180
Np1 -0.00132 -0.02489 0.11995
Np2 -0.00437 0.07935 -0.03599
Np3 0.01694 -0.02822 -0.04028
Np4 0.02243 -0.01188 -0.08197
Np5 0.00132 -0.02489 0.11995
Np6 0.00437 0.07935 -0.03599
Np7 -0.01694 -0.02821 -0.04028
Np8 -0.02243 -0.01188 -0.08197

strain xz +2%
b1 8×3×2 -0.58644329 180.55780834 179.97136506
b2 8×3×2 -0.83879764 115.67628901 114.83749136
b3 8×3×2 0.92225787 138.29272229 139.21498016
stress -0.0591 -0.0177 -0.0430 -0.0024 0.9194 0.0446
P1 -0.05055 -0.03335 0.05753
P2 -0.02310 0.00730 0.00266
P3 -0.08010 0.05442 -0.00730
P4 -0.05077 0.03024 -0.05143
P5 -0.01647 -0.00960 -0.00032
P6 -0.08411 -0.04776 0.01301
Cl1 0.11278 0.00399 0.00104
Cl2 -0.09149 -0.00786 0.00690
Cl3 -0.15374 0.00383 0.01195
Cl4 0.11552 -0.00065 -0.00550
Cl5 0.08679 0.00344 0.00098
Cl6 0.02000 0.00189 0.00368
Cl7 -0.06156 0.00082 0.00074
Cl8 0.11357 0.00562 -0.01192
Cl9 -0.09137 0.00118 0.00468
Cl10 -0.15372 -0.00068 0.00747
Cl11 0.11534 -0.00144 -0.01170
Cl12 0.08645 -0.00491 -0.00225
Cl13 0.01953 -0.00231 -0.00296
Cl14 -0.06166 -0.00089 -0.00044
Np1 0.00056 0.01450 -0.00735
Np2 0.04115 0.01435 0.01566
Np3 0.02872 -0.03863 -0.03770
Np4 0.05461 -0.02209 -0.03992
Np5 0.00007 0.00171 0.01476
Np6 0.04416 -0.02255 -0.01887
Np7 0.02602 0.02955 0.03032
Np8 0.05342 0.01990 0.02624

strain xz -2%
b1 8×3×2 -0.52920414 180.55780834 180.02860420
b2 8×3×2 -0.83879850 115.67628900 114.83749050
b3 8×3×2 0.92225693 138.29272233 139.21497926
stress -0.0591 -0.0177 -0.0430 -0.0023 -0.9194 -0.0446
P1 0.05078 0.03025 -0.05142
P2 0.01650 -0.00961 -0.00031
P3 0.08412 -0.04777 0.01300
P4 0.05056 -0.03336 0.05753
P5 0.02314 0.00730 0.00268
P6 0.08013 0.05442 -0.00729
Cl1 -0.11356 0.00562 -0.01191
Cl2 0.09137 0.00119 0.00469
Cl3 0.15374 -0.00067 0.00747
Cl4 -0.11534 -0.00145 -0.01170
Cl5 -0.08645 -0.00492 -0.00225
Cl6 -0.01950 -0.00231 -0.00295
Cl7 0.06166 -0.00090 -0.00045
Cl8 -0.11278 0.00400 0.00104
Cl9 0.09149 -0.00787 0.00690
Cl10 0.15375 0.00381 0.01195
Cl11 -0.11553 -0.00062 -0.00551
Cl12 -0.08679 0.00347 0.00098
Cl13 -0.01997 0.00189 0.00369
Cl14 0.06154 0.00082 0.00073
Np1 -0.00008 0.00172 0.01479
Np2 -0.04422 -0.02257 -0.01888
Np3 -0.02602 0.02956 0.03033
Np4 -0.05343 0.01990 0.02624
Np5 -0.00057 0.01448 -0.00737
Np6 -0.04121 0.01436 0.01568
Np7 -0.02872 -0.03866 -0.03771
Np8 -0.05463 -0.02212 -0.03992

strain xy +2%
b1 8×3×2 -0.56745609 180.55780834 179.99035225
b2 8×3×2 -0.83892512 115.67628903 114.83736391
b3 8×3×2 0.92220609 138.29272231 139.21492840
stress -0.0463 -0.0423 -0.0106 0.0005 0.0444 0.7819
P1 -0.02259 -0.05331 -0.02211
P2 -0.01602 0.01957 0.01379
P3 0.03043 -0.01197 0.03758
P4 -0.02734 0.05009 0.01749
P5 -0.00816 -0.01373 -0.00194
P6 0.02373 0.00528 -0.04622
Cl1 -0.04229 0.00131 -0.00384
Cl2 0.00634 -0.00551 -0.00140
Cl3 -0.04180 -0.00074 0.00212
Cl4 -0.00819 -0.00530 0.00316
Cl5 0.08731 -0.00057 0.00232
Cl6 0.00723 0.00102 0.00697
Cl7 -0.04459 0.00323 0.00112
Cl8 -0.04112 -0.00055 -0.00150
Cl9 0.00606 0.00639 0.00590
Cl10 -0.04111 -0.00322 0.00289
Cl11 -0.00877 0.00683 -0.00626
Cl12 0.08787 -0.00973 -0.00922
Cl13 0.00658 0.00101 -0.00241
Cl14 -0.04441 0.00632 0.00124
Np1 0.00871 -0.00634 -0.00514
Np2 0.01525 0.00215 0.01778
Np3 0.03095 0.03742 -0.04175
Np4 -0.01186 0.02495 -0.01119
Np5 0.00857 -0.00578 -0.00337
Np6 0.01926 0.00879 -0.01173
Np7 0.03167 -0.03172 0.04139
Np8 -0.01167 -0.02588 0.01431

strain xy -2%
b1 8×3×2 -0.54809497 180.55780834 180.00971337
b2 8×3×2 -0.83892227 115.67628904 114.83736677
b3 8×3×2 0.92220780 138.29272231 139.21493011
stress -0.0463 -0.0423 -0.0106 0.0005 -0.0444 -0.7820
P1 0.02748 0.05011 0.01748
P2 0.00807 -0.01377 -0.00191
P3 -0.02372 0.00525 -0.04620
P4 0.02272 -0.05332 -0.02211
P5 0.01602 0.01957 0.01375
P6 -0.03043 -0.01194 0.03757
Cl1 0.04114 -0.00056 -0.00149
Cl2 -0.00604 0.00625 0.00585
Cl3 0.04113 -0.00320 0.00284
Cl4 0.00880 0.00671 -0.00627
Cl5 -0.08791 -0.00979 -0.00922
Cl6 -0.00656 0.00100 -0.00239
Cl7 0.04438 0.00619 0.00124
Cl8 0.04231 0.00131 -0.00384
Cl9 -0.00632 -0.00540 -0.00137
Cl10 0.04181 -0.00076 0.00216
Cl11 0.00822 -0.00517 0.00318
Cl12 -0.08734 -0.00053 0.00232
Cl13 -0.00722 0.00101 0.00693
Cl14 0.04458 0.00335 0.00114
Np1 -0.00853 -0.00543 -0.00331
Np2 -0.01935 0.00884 -0.01178
Np3 -0.03171 -0.03173 0.04136
Np4 0.01172 -0.02576 0.01427
Np5 -0.00871 -0.00667 -0.00521
Np6 -0.01538 0.00213 0.01787
Np7 -0.03103 0.03744 -0.04172
Np8 0.01189 0.02485 -0.01116
```

A change of one cycle is a polarisation of one electron's charge times that vector over the volume. For the strain xz the phases change by -0.05724, 0.00000, 0.00000 over 4%. Multiplying by the unstrained vectors, dividing by 714.23 Å³ and by the strain, and taking 1 e/Å² as 16.022 C/m² gives -0.131, 0.000, 0.000 C/m² along x, y and z. Here and below a 3×6 matrix has the polarisation along x, y and z as rows and the strains xx, yy, zz, yz, xz and xy as columns. With the atoms held, and averaged over the symmetry, the piezoelectric tensor e in C/m² is:

```
 0.000   0.000   0.000   0.000  -0.131  -0.044
-0.073   0.039   0.041  -0.061   0.000   0.000
 0.008   0.017  -0.046   0.008   0.000   0.000
```

Real atoms don't stay put. The strain's forces on them, Λ, shift them by Φ⁻¹Λ, where Φ is the force constants, and the Born charges turn those shifts into a polarisation. The shifts, in Å for a strain of 1, are the following for one atom of each site, along x, y and z:

| Site | xx | yy | zz | yz | xz | xy |
| --- | --- | --- | --- | --- | --- | --- |
| P1 | 0.74 0.00 -0.27 | -0.14 -0.95 0.20 | 0.53 0.02 0.10 | -0.36 0.07 -0.17 | -0.37 -0.20 0.30 | -0.31 -0.20 -0.47 |
| P2 | -0.40 0.11 -0.49 | 0.12 0.45 0.36 | -0.42 -0.11 2.06 | 0.09 0.41 0.36 | 0.24 -0.01 -0.28 | -0.01 -0.27 0.28 |
| P3 | 0.07 0.58 -0.01 | 0.20 1.35 0.33 | -0.20 0.72 1.22 | 0.10 -0.97 0.41 | -0.85 -0.05 -0.36 | 0.40 0.03 0.60 |
| Cl1 | -0.03 -0.18 1.09 | 0.03 -0.05 0.90 | 0.15 -1.59 2.14 | -0.26 0.49 -0.68 | 1.94 -0.18 0.14 | -0.52 0.02 -0.39 |
| Cl2 | 0.26 -0.18 -1.35 | -0.09 0.44 -1.53 | -0.08 1.33 -4.12 | -0.05 -1.11 0.11 | -1.68 0.00 -0.20 | -0.09 -0.23 -0.14 |
| Cl3 | -0.63 -0.05 -1.14 | -0.03 0.26 -0.38 | -0.11 1.04 -1.67 | 0.08 -1.55 -0.64 | -2.72 0.16 -0.10 | -0.55 -0.19 -0.02 |
| Cl4 | 0.20 0.21 0.17 | -0.05 -1.52 -0.67 | -0.18 0.07 -3.04 | -0.04 0.73 -0.06 | 1.48 -0.24 -0.39 | -0.10 -0.06 0.00 |
| Cl5 | -0.09 0.73 1.08 | 0.25 1.33 1.09 | -0.36 0.71 1.21 | 0.09 1.28 -0.19 | 1.37 -0.16 -0.21 | 1.14 0.08 0.30 |
| Cl6 | -0.48 -0.34 0.74 | 0.02 0.29 1.27 | -0.46 -1.03 5.25 | -0.01 1.89 0.60 | 1.30 -0.18 -0.23 | 0.35 0.06 0.08 |
| Cl7 | -0.03 -0.91 -0.47 | -0.04 -1.13 -1.11 | -0.34 -1.06 -1.87 | 0.04 -0.98 -0.09 | -0.86 -0.18 -0.32 | -0.53 -0.14 0.09 |
| Np1 | -0.02 -0.52 -0.76 | 0.01 -0.14 -1.25 | -0.28 -0.84 -4.84 | -0.01 -0.47 -0.47 | -0.27 -0.22 -0.43 | -0.10 -0.07 -0.01 |
| Np2 | 0.82 0.39 0.16 | 0.01 -0.04 -0.18 | 0.15 1.18 -0.36 | -0.14 -1.32 0.01 | -1.32 -0.14 0.07 | -0.13 0.10 0.07 |
| Np3 | -0.05 0.32 0.11 | 0.00 -1.16 0.17 | 0.09 -0.86 1.30 | -0.23 0.96 0.29 | 0.97 -0.25 -0.03 | 0.07 0.10 -0.33 |
| Np4 | -0.18 -0.16 1.14 | 0.38 0.86 0.81 | -0.54 0.42 2.62 | 0.06 0.57 0.50 | 0.78 -0.20 -0.21 | 0.39 0.19 0.23 |

They add this to e, in C/m²:

```
 0.000   0.000   0.000   0.000   0.122   0.084
-0.036   0.050  -0.188  -0.110   0.000   0.000
-0.020  -0.188  -0.649   0.070   0.000   0.000
```

So the whole tensor is:

```
 0.000   0.000   0.000   0.000  -0.008   0.039
-0.109   0.089  -0.146  -0.171   0.000   0.000
-0.012  -0.171  -0.695   0.078   0.000   0.000
```

Its largest entry has a size of 0.69 ± 0.02 C/m². Worked out again, it changes by 0.016 with every frequency raised by 0.08%, as the tests moved the first frozen mode, with its noise added in quadrature.

The same shifts lower the elastic constants by ΛᵀΦ⁻¹Λ/V, from a mean of 109.3 GPa for C₁₁, C₂₂ and C₃₃ with the atoms held to 61.0. At zero field, in GPa, they are:

```
87.6  32.7  18.1  -3.5   0.0   0.0
32.7  72.1   9.9  -3.0   0.0   0.0
18.1   9.9  23.2  -9.2   0.0   0.0
-3.5  -3.0  -9.2  13.0   0.0   0.0
 0.0   0.0   0.0   0.0  16.8  -0.7
 0.0   0.0   0.0   0.0  -0.7  33.5
```

The response to a stress is d = e C⁻¹, in pC/N:

```
  0.00    0.00    0.00    0.00   -0.44    1.17
  0.49    2.40  -17.49  -24.79    0.00    0.00
  8.76   -1.05  -45.85  -24.23    0.00    0.00
```

Over all directions, the largest longitudinal coefficient, the charge on two faces for a force across them, is 53.4 ± 6.2 pC/N, along (0.01, -0.33, -0.94). Worked out again, it changes by 6.11 with every frequency raised by 0.08%, as the tests moved the first frozen mode, with its noise added in quadrature; by 0.03 with the field's response from the other k-mesh. In quadrature those give 6.11. The strained cells' mesh, cutoff and step weren't tested, and aren't in these error bars. In Kelvin's form, which doubles the shear constants, the lowest eigenvalue of the elastic constants is 10.1 GPa.

The log of the vibrations tells of the spins and the U.

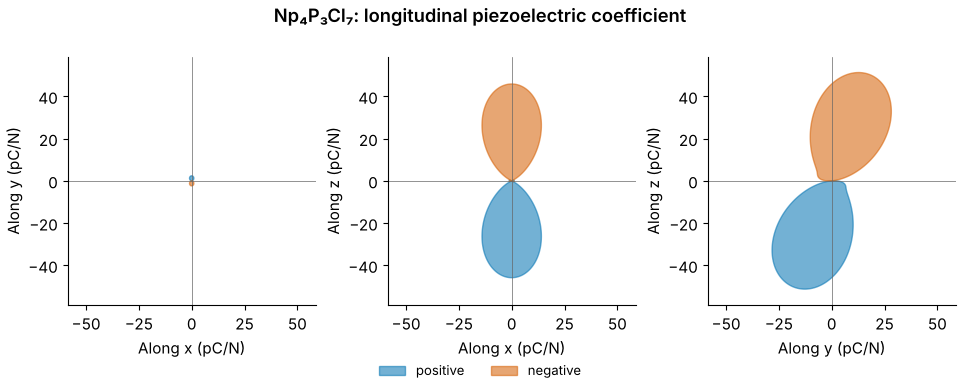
The longitudinal piezoelectric coefficient of polymorph S3 of Np4P3Cl7 in the three Cartesian planes. The distance from the centre is its size along that direction, and the colour its sign. A plane that looks empty has almost none.

## Polarisation

The point group m is polar. A polarisation has a meaning only against a non-polar reference, and the nearest centrosymmetric arrangement that was found in this cell needs an atom to move by 1.64 Å, so none is given.

## Second harmonics

The second-harmonic coefficients weren't calculated, since third-order perturbation theory was used only without spin.

The error bars are numerical, and rounded up. They leave out the functional's own error, which is usually the larger, and all effects of temperature.

```
Our DFT code, r²SCAN+rVV10+U with spin, the stress and forces of a strained cell: 28 atoms (Pc at rest), 8×3×2 k-points, 500 eV, 82 s (median of 12 runs) on one NVIDIA H100 GPU
```

## Limits

All values are at 0 K, for a single domain.
